# Growing a film: the amorphous limit and substrates: Ta3Al5Te12N2, polymorph S1

The nominal charges in Ta3Al5Te12N2 are Ta +5, Al +3, Te -2 and N -3.

Five copies of S1, of 132 atoms each, were melted in the learned potential at 3200 K, which is superheated and no melting point, and held there for 8 ps. Each liquid was relaxed as it stood, and also cooled from 2400 to 640 K at 55 K/ps and then relaxed.

To melt it, the crystal was expanded and heated in steps. The slowest element's mean square displacement in each step, as the median of the five, and then in each held liquid over its second half:
```
1200 K  0.22 Å²
1600 K  0.47 Å²
2000 K  1.56 Å²
2500 K  3.54 Å²
3200 K  8.20 Å²
in the liquids: 14.0 14.3 25.4 9.9 15.5 Å²
```

Energies in meV/atom at 0 K. Strongest Bragg peak (S1 has 0.46; above 0.5 not counted as a glass, a test that a recrystallised sample would pass here). Share of the nominal anions bonded to another one.
```
melt  quench   E - E(S1)  V/V(S1)  Bragg peak  paired anions
   1  at once     +229.8     1.04        0.14           0.63
   2  at once     +214.3     1.02        0.18           0.63
   3  at once     +257.3     1.09        0.17           0.52
   4  at once     +227.7     1.02        0.14           0.61
   5  at once     +220.1     1.01        0.15           0.67
   1  cooled      +128.4     1.11        0.16           0.49
   2  cooled      +135.8     1.12        0.23           0.56
   3  cooled      +146.7     1.06        0.11           0.48
   4  cooled      +140.8     1.05        0.11           0.51
   5  cooled      +126.2     1.04        0.12           0.44
at once: 5 glasses, lowest +214.3, mean +229.8, standard deviation 16.5
cooled: 5 glasses, lowest +126.2, mean +135.6, standard deviation 8.5
```

The samples are small and were cooled in picoseconds, so a real amorphous film would lie lower, and the limit is an upper bound. The standard deviation is between melts, and leaves out the error of the potential. Only lattices were compared, with nothing calculated of the interface or of reactions at it. Matches in large cells often arise by chance. The glasses have more bonds between anions than the crystal, so they aren't quite the same compound in another arrangement.

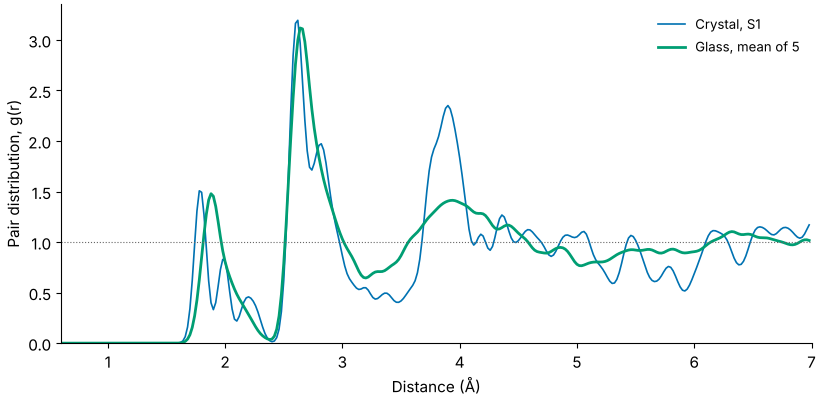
The pair distribution of all atoms in S1 and in the cooled glasses, broadened by 0.05 Å.

Each close polymorph's matches follow. Planes are indexed in the conventional cell on the first line, and a positive strain stretches the film.

```
S1: P1, a b c 7.886 10.677 15.805, angles 97.1 93.9 94.2, from DFT
substrate  face        film plane  cells, film:substrate  area (Å²)  film's strains (%)
MgO        (1 1 1)     (0 0 1)                      1:11       83.5  +0.81 -1.37
substrates that match: 1 of 29
```

```
S16: P1, a b c 7.868 11.178 15.306, angles 95.3 95.9 90.3, from DFT
substrate  face        film plane  cells, film:substrate  area (Å²)  film's strains (%)
KTaO3      (1 1 0)     (0 0 1)                       1:4       89.7  +1.36 +0.61
SrTiO3     (1 1 0)     (0 0 1)                       1:4       85.9  -0.80 -1.53
CaF2       (0 0 1)     (0 0 1)                       1:6       87.9  +2.73 -2.73
GaP        (1 1 0)     (0 0 1)                       1:4       83.7  -2.10 -2.82
Si         (1 1 0)     (0 0 1)                       1:4       83.5  -2.19 -2.90
GaAs       (1 1 0)     (0 0 1)                       1:4       90.3  +1.68 +0.94
substrates that match: 9 of 29, the first 6 shown
```

```
S13: P1, a b c 7.901 11.345 15.035, angles 85.2 82.4 89.8, from DFT
substrate  face        film plane  cells, film:substrate  area (Å²)  film's strains (%)
KTaO3      (1 1 0)     (0 0 1)                       1:4       89.7  +0.82 -0.75
GaP        (0 0 1)     (0 0 1)                       1:6       88.8  +1.71 -2.65
Si         (0 0 1)     (0 0 1)                       1:6       88.6  +1.62 -2.73
SrTiO3     (1 1 0)     (0 0 1)                       1:4       85.9  -1.33 -2.87
GaAs       (1 1 0)     (0 0 1)                       1:4       90.3  +1.15 -0.43
CdTe       (1 1 0)     (0 0 1)                       1:3       90.3  +1.15 -0.43
substrates that match: 8 of 29, the first 6 shown
```

```
S3: P1, a b c 7.880 10.703 15.836, angles 97.3 93.6 94.7, from DFT
substrate  face        film plane  cells, film:substrate  area (Å²)  film's strains (%)
MgO        (1 1 1)     (0 0 1)                      1:11       83.5  +1.17 -1.82
substrates that match: 1 of 29
```

```
S5: P1, a b c 7.842 10.873 15.596, angles 97.1 92.1 94.1, from DFT
substrate  face        film plane  cells, film:substrate  area (Å²)  film's strains (%)
MgO        (1 1 1)     (0 0 1)                      1:11       83.5  +0.38 -2.21
substrates that match: 1 of 29
```

```
S9: P1, a b c 7.834 10.774 16.627, angles 79.0 81.1 84.7, from DFT
substrate  face        film plane  cells, film:substrate  area (Å²)  film's strains (%)
MgO        (1 1 1)     (0 0 1)                      1:11       83.5  +1.70 -2.33
substrates that match: 1 of 29
```

```
S11: P1, a b c 7.866 11.160 16.408, angles 78.5 85.4 73.0, from DFT
substrates that match: 0 of 29
```

```
S24: P1, a b c 7.849 10.733 16.532, angles 79.7 80.8 85.0, from DFT
substrate  face        film plane  cells, film:substrate  area (Å²)  film's strains (%)
MgO        (1 1 1)     (0 0 1)                      1:11       83.5  +1.53 -2.01
substrates that match: 1 of 29
```

```
S7: P1, a b c 7.859 10.503 16.468, angles 81.0 82.2 87.2, from DFT
substrate  face        film plane  cells, film:substrate  area (Å²)  film's strains (%)
MgO        (1 1 1)     (0 0 1)                      1:11       83.5  +1.63 -0.36
Au         (1 1 1)     (0 0 1)                      1:11       80.2  -0.40 -2.35
substrates that match: 2 of 29
```

```
S8: P1, a b c 7.854 10.490 16.483, angles 98.9 95.8 92.6, from DFT
substrate  face        film plane  cells, film:substrate  area (Å²)  film's strains (%)
MgO        (1 1 1)     (0 0 1)                      1:11       83.5  +1.80 -0.35
Au         (1 1 1)     (0 0 1)                      1:11       80.2  -0.23 -2.34
substrates that match: 2 of 29
```

```
S10: P1, a b c 7.881 11.025 15.786, angles 81.9 87.4 75.5, from DFT
substrates that match: 0 of 29
```

```
S6: P1, a b c 7.767 10.146 16.850, angles 81.5 83.9 90.0, from DFT
substrates that match: 0 of 29
```

Those substrates' conventional cells, in Å, as relaxed in r²SCAN+rVV10:
```
MgO      Fm-3m     4.187 4.187 4.187
KTaO3    Pm-3m     3.982 3.982 3.982
SrTiO3   Pm-3m     3.897 3.897 3.897
CaF2     Fm-3m     5.413 5.413 5.413
GaP      F-43m     5.439 5.439 5.439
Si       Fd-3m     5.434 5.434 5.434
GaAs     F-43m     5.649 5.649 5.649
CdTe     F-43m     6.523 6.523 6.523
Au       Fm-3m     4.103 4.103 4.103
```
